# The orderings of YScAl16Hg2O28 on framework F4

The nominal charges in YScAl16Hg2O28 are Y +3, Sc +3, Al +3, Hg +1 and O -2. This lists ways in which its elements can be arranged on one framework, each relaxed, atoms and cell together. These energies come from a learned interatomic potential, not from DFT, and are for static structures at zero pressure.

Framework F4 was taken from state S3967. In its cell of 48 atoms, Sc and Y share sites, which gives 2 arrangements. With the shared sites taken as alike it has space group P1, and 1 symmetry operations map the cell on itself. Symmetry leaves 2 distinct ones, and all were relaxed.

The mean cell, in Å and degrees: a 7.572, b 8.001, c 11.320, α 101.9, β 72.5, γ 118.4
Its other atoms, in fractional coordinates:
Al 0.963 0.840 0.755
Al 0.557 0.706 0.290
Al 0.195 0.382 0.250
Al 0.361 0.076 0.837
Al 0.378 0.866 0.555
Al 0.403 0.405 0.985
Al 0.366 0.761 0.096
Al 0.406 0.225 0.615
Al 0.626 0.158 0.020
Al 0.453 0.500 0.492
Al 0.054 0.892 0.501
Al 0.036 0.525 0.016
Al 0.963 0.206 0.653
Al 0.925 0.741 0.289
Al 0.827 0.063 0.392
Al 0.784 0.484 0.863
Hg 0.466 0.692 0.768
Hg 0.450 0.167 0.279
O 0.562 0.896 0.404
O 0.436 0.319 0.837
O 0.893 0.278 0.019
O 0.090 0.987 0.870
O 0.025 0.686 0.396
O 0.618 0.422 0.542
O 0.735 0.666 0.831
O 0.931 0.267 0.308
O 0.925 0.966 0.657
O 0.314 0.034 0.498
O 0.312 0.575 0.971
O 0.094 0.690 0.151
O 0.603 0.951 0.076
O 0.238 0.324 0.612
O 0.656 0.585 0.347
O 0.992 0.646 0.929
O 0.607 0.367 0.007
O 0.991 0.965 0.387
O 0.867 0.338 0.760
O 0.455 0.707 0.592
O 0.850 0.194 0.536
O 0.458 0.996 0.923
O 0.817 0.847 0.206
O 0.202 0.253 0.099
O 0.084 0.731 0.619
O 0.277 0.483 0.396
O 0.434 0.049 0.677
O 0.392 0.608 0.183
The shared sites:
1 0.924 0.011 0.056
2 0.928 0.467 0.502

Each line gives the elements on the shared sites in that order, the space group before relaxing if it isn't P1, the number of arrangements that symmetry makes the same as this one, the relaxed volume in Å³/atom, and the energy in meV per atom above the lowest state of YScAl16Hg2O28 that the search found. 

Y Sc, ×1, 11.81, +143.9
Sc Y, ×1, 11.80, +149.9

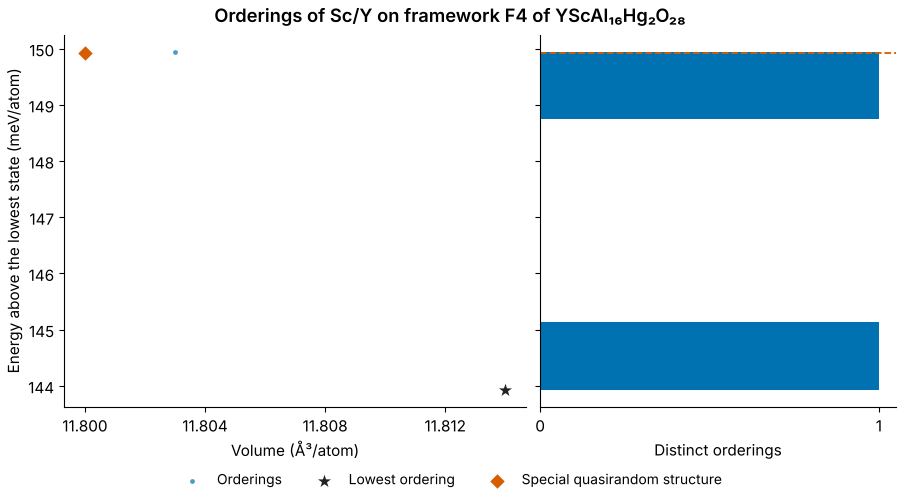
The 2 distinct orderings of Sc/Y in the 48-atom cell of framework F4 lie from +143.9 to +149.9 meV/atom once relaxed. The special quasirandom structure lies at +149.9. The mean over all arrangements is +146.9.
